# Inelastic neutron scattering: Zn4Cu5Si2, polymorph F1

Zn4Cu5Si2 is treated as an alloy, with no charges.

The phonons here are calculated in the learned interatomic potential that was used for the structure search.

A neutron that creates a phonon loses that phonon's energy, so the scattering at each momentum transfer Q maps the spectrum. For one mode of angular frequency ω and eigenvector e, the strength is |Σ b·exp(−Q·U·Q/2)·(Q·e)/√m|²·(n + 1)·ħ/(2ω). Σ runs over the primitive cell's N atoms, b is the natural element's coherent scattering length in pymatgen's table, U the atom's mean square displacement, m its mass and n the mode's occupation. The dynamical matrix is taken at Q with the atoms' positions in its phases, so e already holds the phase factor through which the atoms interfere. S(Q, E) is the sum of the strengths in an energy bin, averaged over the directions of Q, and divided by N and by the bin's width. Modes under 0.1 THz are left out.

Polymorph F1's values are those of ordering F1-1 (P2/m, 22 atoms) alone. It stands for 100% of the weight at 300 K, which is its own and that of any other orderings that weren't calculated and are assigned to it. It is periodic, so disorder among the sites isn't included.

## Polymorph F1

The phonons are the learned potential's, from a supercell of 2948 atoms. In each of 40 shells of Q, 0.25 1/Å thick, 100 vectors were drawn at random. The table gives S(Q, E) in thousandths of fm² per meV and atom, averaged over ranges of Q in 1/Å. Empty rows are skipped. Below the optical modes the scattering comes from few of the vectors, and is the least sure. Warming fills the low modes, but its thermal factor also weakens every one-phonon line, so the warm spectrum can lie under the cold one at high energies.

| Energy (meV) | 20 K, Q 0 to 2 | 20 K, Q 2 to 4 | 20 K, Q 4 to 6 | 20 K, Q 6 to 8 | 20 K, Q 8 to 10 | 300 K, Q 2 to 10 |
| --- | --- | --- | --- | --- | --- | --- |
| 0.0 to 1.1 | 0.0 | 0.1 | 0.2 | 0.0 | 2.2 | 4.4 |
| 1.1 to 2.2 | 0.1 | 1.0 | 3.0 | 11.4 | 74.3 | 137.7 |
| 2.2 to 3.2 | 0.1 | 10.9 | 13.6 | 32.7 | 37.4 | 126.1 |
| 3.2 to 4.3 | 0.1 | 6.7 | 30.9 | 28.8 | 78.6 | 156.0 |
| 4.3 to 5.4 | 0.2 | 25.1 | 34.4 | 76.7 | 98.9 | 213.8 |
| 5.4 to 6.5 | 0.5 | 30.1 | 59.5 | 112.6 | 120.6 | 254.7 |
| 6.5 to 7.5 | 0.9 | 37.4 | 100.1 | 148.6 | 214.1 | 335.7 |
| 7.5 to 8.6 | 1.3 | 46.5 | 133.5 | 204.0 | 311.5 | 408.8 |
| 8.6 to 9.7 | 1.8 | 57.9 | 126.2 | 235.5 | 338.0 | 407.6 |
| 9.7 to 10.8 | 2.0 | 65.1 | 150.3 | 240.7 | 355.1 | 404.2 |
| 10.8 to 11.8 | 2.2 | 62.1 | 164.7 | 239.7 | 395.9 | 398.3 |
| 11.8 to 12.9 | 2.6 | 55.5 | 130.9 | 238.7 | 371.7 | 340.7 |
| 12.9 to 14.0 | 2.7 | 53.2 | 138.1 | 241.8 | 385.8 | 328.3 |
| 14.0 to 15.1 | 3.2 | 54.5 | 134.6 | 218.9 | 389.3 | 303.9 |
| 15.1 to 16.1 | 3.2 | 38.7 | 105.6 | 192.9 | 289.2 | 227.4 |
| 16.1 to 17.2 | 3.7 | 42.6 | 116.2 | 207.3 | 315.8 | 238.2 |
| 17.2 to 18.3 | 3.5 | 39.5 | 103.5 | 184.7 | 306.2 | 210.9 |
| 18.3 to 19.4 | 4.3 | 36.5 | 97.5 | 168.1 | 269.9 | 183.6 |
| 19.4 to 20.4 | 3.0 | 23.9 | 63.8 | 114.3 | 195.0 | 122.8 |
| 20.4 to 21.5 | 3.3 | 18.9 | 49.2 | 97.2 | 154.3 | 96.1 |
| 21.5 to 22.6 | 3.7 | 22.0 | 50.4 | 110.0 | 153.7 | 99.4 |
| 22.6 to 23.7 | 4.9 | 21.3 | 52.2 | 114.1 | 161.0 | 100.0 |
| 23.7 to 24.7 | 5.5 | 17.9 | 46.1 | 97.7 | 153.9 | 87.4 |
| 24.7 to 25.8 | 4.4 | 12.8 | 36.9 | 75.7 | 104.5 | 62.6 |
| 25.8 to 26.9 | 6.1 | 15.6 | 44.9 | 96.5 | 156.7 | 81.9 |
| 26.9 to 28.0 | 3.1 | 7.1 | 21.1 | 45.5 | 67.8 | 37.0 |
| 28.0 to 29.1 | 0.0 | 0.0 | 0.1 | 0.4 | 0.0 | 0.1 |
| 32.3 to 33.4 | 1.2 | 3.8 | 9.5 | 21.4 | 29.3 | 16.2 |
| 33.4 to 34.4 | 2.3 | 6.6 | 19.6 | 35.4 | 53.0 | 28.9 |
| 34.4 to 35.5 | 1.3 | 4.1 | 10.3 | 23.2 | 30.8 | 17.2 |
| 35.5 to 36.6 | 2.8 | 8.7 | 26.6 | 51.8 | 77.9 | 40.0 |
| 36.6 to 37.7 | 3.0 | 8.4 | 25.4 | 55.1 | 71.8 | 38.9 |
| 37.7 to 38.7 | 1.4 | 4.3 | 12.7 | 27.4 | 35.2 | 19.2 |
| 38.7 to 39.8 | 1.5 | 4.6 | 13.7 | 26.4 | 42.6 | 20.8 |
| 39.8 to 40.9 | 1.2 | 3.0 | 11.3 | 19.9 | 29.1 | 15.2 |
| 40.9 to 42.0 | 1.0 | 3.6 | 11.3 | 20.0 | 30.4 | 15.7 |

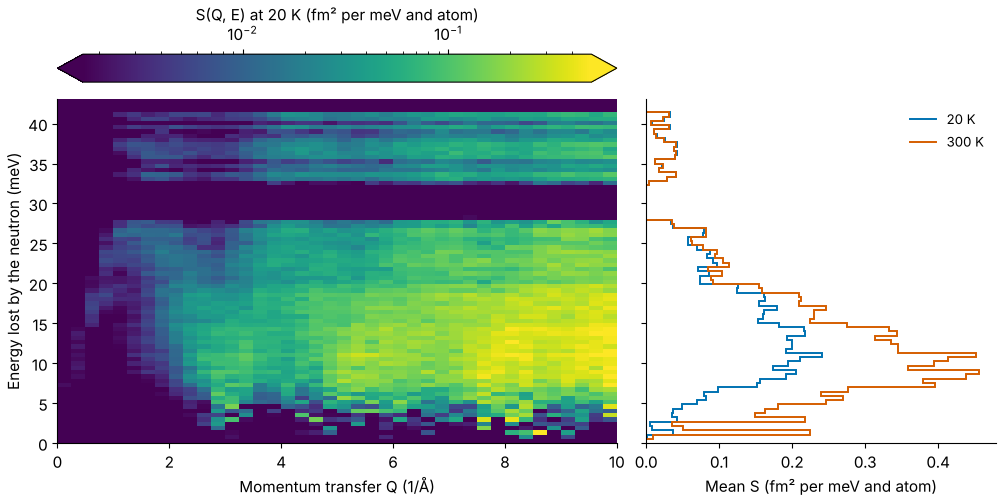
The coherent one-phonon scattering by a powder of F1 at 20 K (left, on a logarithmic scale), and its mean over Q from 2 to 10 1/Å at two temperatures (right). The speckle comes from sampling 100 vectors in each shell of Q.

These are the peaks of the mean spectrum at 20 K. A peak is a bin, 0.54 meV wide, that stands over three combined standard errors above the dip between it and any higher one. The search starts after the first bin that lies wholly above 0.1 THz, and at most the ten highest are listed.

| Energy (meV) | THz | S (fm² per meV and atom) | Standard error of S over ten batches of directions |
| --- | --- | --- | --- |
| 11.0 | 2.67 | 0.2403 | ±0.0067 |
| 13.7 | 3.32 | 0.2172 | ±0.0028 |
| 16.9 | 4.10 | 0.1791 | ±0.0038 |
| 21.2 | 5.14 | 0.0866 | ±0.0030 |
| 22.3 | 5.40 | 0.0968 | ±0.0040 |
| 26.6 | 6.44 | 0.0791 | ±0.0023 |
| 33.6 | 8.13 | 0.0404 | ±0.0014 |
| 36.3 | 8.78 | 0.0424 | ±0.0012 |
| 39.5 | 9.56 | 0.0327 | ±0.0012 |
| 41.2 | 9.95 | 0.0327 | ±0.0013 |

## Limits

As a test, six supercells were drawn from the harmonic phonons' own distribution of displacements, with zero-point motion. This is the rms force that the harmonic constants miss in them, as a share of the whole, at the first of 100, 300 and 600 K where it passes 40%. The test's supercell is smaller than the phonons', and has harmonic constants of its own. A large share need not shift an element's mean frequency much.

| T (K) | All atoms of F1 | Si | Cu | Zn |
| --- | --- | --- | --- | --- |
| 600 | 42% | 38% | 43% | 43% |

The bars cover the sampling alone. Incoherent scattering, absorption, scattering by several phonons and the modes' widths are left out, as is which Q and E an instrument can reach. In F1 42% of the rms force at 600 K isn't harmonic, so its values at that temperature and above are rough.
